# The statistical mechanics of Sr2HSN

The nominal charges in Sr2HSN are Sr +2, H +1, S -2 and N -3. This works out the orderings within each of its polymorphs, which polymorph is lowest at each temperature, and whether it would split into other compounds. These energies come from a learned interatomic potential, not from DFT, and are for static structures at zero pressure. Heights are in meV per atom above the lowest state that the search found. A structure is given by its space group, its conventional cell in Å and degrees, and one atom of each site, with its Wyckoff position and fractional coordinates. Wave vectors and meshes refer to the primitive cell that was calculated, which isn't always the one printed. An atom's neighbours are those within 1.2 times the distance of its nearest, with each distance scaled by the two atoms' covalent radii, and any within the sum of those radii.

## Exchanges

The energy in eV to exchange two atoms and relax, from the cheapest to the dearest exchange tried:
In S1, in a cell of 40 atoms: H with Sr, 0.00 to 9.35; N with S, 3.25 to 3.63.
In S2, in a cell of 60 atoms: H with Sr, 4.48 to 6.25; N with S, 3.31 to 4.05.
In S3, in a cell of 40 atoms: H with Sr, 0.03 to 7.21; N with S, 0.27 to 4.84.
In S4, in a cell of 40 atoms: H with Sr, 1.41 to 5.14; N with S, 2.92 to 3.76.
In S5, in a cell of 40 atoms: H with Sr, 0.03 to 6.91; N with S, 0.24 to 4.85.
In S6, in a cell of 60 atoms: H with Sr, 1.92 to 9.35; N with S, 3.41 to 4.98.
In S7, in a cell of 60 atoms: H with Sr, 1.00 to 6.46; N with S, 3.34 to 4.05.
In S8, in a cell of 40 atoms: H with Sr, 0.33 to 6.64; N with S, 3.17 to 3.60.
In S9, in a cell of 60 atoms: H with Sr, 0.01 to 6.20; N with S, 3.25 to 4.01.
In S10, in a cell of 40 atoms: H with Sr, -0.02 to 5.59; N with S, 0.25 to 4.85.
In S11, in a cell of 40 atoms: H with Sr, 1.34 to 8.53; N with S, 2.91 to 3.63.
In S12, in a cell of 60 atoms: H with Sr, 0.30 to 9.16; N with S, 3.25 to 4.00.

## Competing phases

67 phases of these elements were relaxed in the same potential. They are known or predicted structures, some with an element swapped. The lowest mixture of them with the composition Sr2HSN, by shares of the atoms, with formation energies in eV per atom:
0.4000 of SrS (Fm-3m), -2.4909
0.6000 of SrHN (Pnma), -0.7534
The mixture's formation energy is -1.4484 and that of the lowest state of Sr2HSN is -1.4399 eV per atom, so the crystal lies 8.5 meV/atom above the mixture at 0 K, without zero-point energy. At 0 K in this potential, Sr2HSN is unstable against decomposition into SrS and SrHN. A competing phase that the list lacks would raise that height.

Other phases, with the space group that each started in, its formation energy in eV per atom and its height in meV per atom above that mixture's plane, which isn't unique, as the mixture has fewer phases than elements:
SrH4N2 (P21/c) -0.585, 0
N2 (Pa-3) 0.000, 0
N2 (P42/mnm) 0.000, 0
SrH4N2 (I41/amd) -0.584, +2
N2 (R-3c) 0.002, +2
SrHN (I4mm) -0.728, +26
SrN2 (I4/mmm) -0.427, +122
SrN2 (C2/c) -0.419, +130
H3N (P213) -0.287, +172
H3N (P212121) -0.284, +175
SrN2 (P42/mnm) -0.361, +189
Sr6S5 (C2/m) -2.217, +198
Sr2H2S (P-3m1) -1.352, +219
SrN6 (Fddd) -0.011, +225
Sr2HN (R-3m) -0.698, +279
Sr2HN (Fd-3m) -0.695, +282
SrN (C2/m) -0.527, +297
SrH2 (Pnma) -0.629, +328
SrH2 (I4/mmm) -0.608, +350
SrH2 (Fm-3m) -0.608, +350
Sr6H2N3 (C2/m) -0.643, +368
SrH2 (P63/mmc) -0.583, +374
Sr4HN2 (R-3m) -0.651, +378
Sr3N2 (Ia-3) -0.584, +405
Sr3N2 (R-3c) -0.573, +416
Sr3N2 (C2/m) -0.555, +434
H8SN2 (I4/mmm) -0.308, +440
Sr2N (R-3m) -0.594, +505
Sr2N (Fd-3m) -0.571, +528
H2 (Cmce) 0.000, +612
H2 (I4/mmm) 0.001, +613
H2 (P63/mmc) 0.003, +615
H2 (I4/mmm) 0.003, +616
Sr3HN (P21/m) -0.483, +628
Sr3N (P63/mcm) -0.416, +821
SrH4S3 (Pmc21) -0.758, +1004
SrS2 (I4/mcm) -1.674, +1098
SrS2 (C2/c) -1.655, +1117
H3S (P1) -0.128, +1165
H8S5N2 (P21/c) -0.255, +1183
Sr3H (Fd-3m) -0.165, +1225
H2S (Pbcm) -0.183, +1337
H2S (Ibca) -0.179, +1341
H2S (P42) -0.169, +1351
H2S (I41/acd) -0.150, +1369
Sr8H (P-3m1) -0.052, +1481
H3S2 (P1) -0.129, +1571
Sr (Fm-3m) 0.000, +1648
Sr (P63/mmc) 0.002, +1650
Sr (P63/mmc) 0.004, +1652
Sr (Im-3m) 0.014, +1662
SrS3 (P-421m) -1.239, +1674
H4S4N (C2/m) -0.079, +1675
SrS3 (Aea2) -1.235, +1678
SrS3 (P21212) -1.192, +1720
H2S3 (Fdd2) -0.058, +2187
H2S5 (C2/c) -0.046, +2510
HS7N (Pnma) 0.069, +2730
S (Fddd) 0.000, +3334
S (P2/c) 0.002, +3336
S (P21) 0.003, +3336
S (P212121) 0.007, +3341

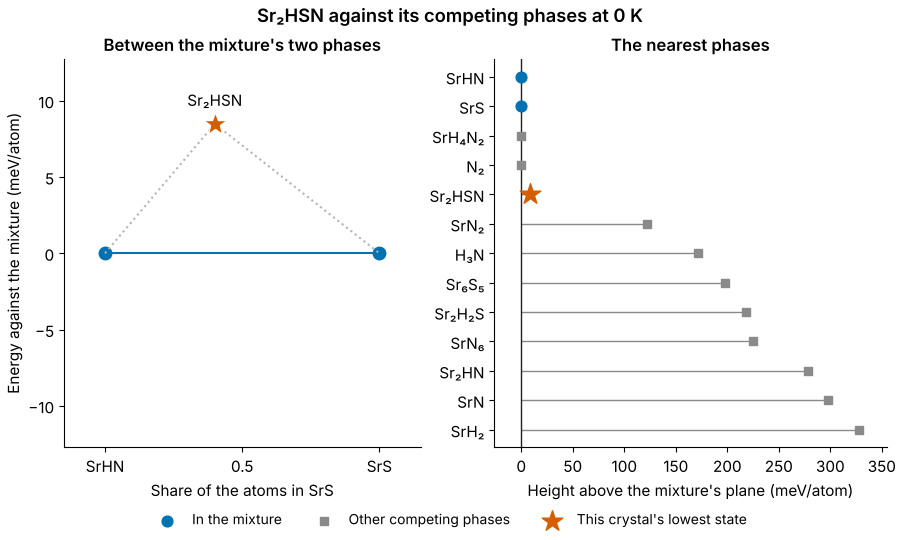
At 0 K the lowest state of Sr2HSN lies 8.5 meV/atom above the lowest mixture of the competing phases that were tried, which by shares of the atoms is 60% SrHN and 40% SrS. On the right, the lowest form of each nearby phase is set against a plane through the mixture's energies. With fewer phases than elements that plane isn't unique, so the other phases' heights depend on its choice.

## The polymorphs against temperature

A polymorph is one ordered structure, or one framework with all its orderings, and states of nearly the same structure count as one. Its free energy is its static energy, with the free energy of its own orderings if it has any, plus harmonic vibrations, which for a framework are interpolated between those of up to three orderings. The symmetry copies of a framework's lowest ordering don't count as entropy in it. Polymorphs don't mix: at each temperature the crystal takes the one of lowest free energy. The harmonic estimate flatters floppy frameworks, above all when hot, and knows nothing of melting. Orderings are worked out for only a few frameworks at most, so any other polymorph has no entropy of mixing, and its free energy is an upper bound.

The polymorphs in order of free energy at 300 K, with the space group (at a tolerance of its own, so it can differ from the other tables') and the volume in Å³/atom of the lowest state, and the energy in meV per atom above the products: static, and then the free energy at 100, 300, 600 and 900 K:
S4, Pmn21, 19.08: +8.5; +8.2, +9.0, +10.4, +11.7
S1, Pnma, 19.08: +8.5; +8.4, +9.6, +11.5, +13.4
S2, Pmn21, 19.08: +8.5; +8.5, +9.7, +11.8, +13.8
S3, Pmn21, 19.08: +8.5; +8.5, +9.8, +11.9, +13.9
S5, Pm, 19.13: +9.1; +9.1, +10.2, +12.1, +13.9
S6, P21/m, 19.15: +9.3; +9.2, +10.3, +12.1, +13.8
S7, Pm, 19.14: +9.4; +9.3, +10.4, +12.1, +13.8
S8, Pm, 19.17: +9.8; +9.5, +10.5, +12.0, +13.4
S11, P21/m, 19.27: +10.9; +10.3, +10.6, +11.2, +11.7
S9, Pm, 19.21: +10.2; +10.0, +11.1, +12.8, +14.5
S10, Pm, 19.22: +10.4; +10.2, +11.2, +12.9, +14.5
S14, Pm, 19.16: +11.3; +10.5, +11.3, +12.5, +13.5
S41, P1, 19.25: +14.4; +12.2, +12.4, +12.1, +11.6
S28, Pm, 19.24: +13.8; +12.7, +13.0, +13.3, +13.5
S60, P-1, 19.36: +15.5; +13.0, +13.0, +12.3, +11.2
S80, Cm, 19.31: +16.4; +13.4, +13.1, +11.7, +10.1
S153, P21/c, 19.41: +18.8; +14.1, +13.1, +10.2, +6.7 (soft modes, so its free energy is rough)
S139, P21/c, 19.41: +18.5; +14.0, +13.2, +10.5, +7.4 (soft modes, so its free energy is rough)
S74, P1, 19.25: +16.0; +13.6, +13.6, +12.8, +11.8
S114, P1, 19.36: +17.7; +14.1, +13.7, +12.0, +9.9
S97, P-1, 19.17: +16.7; +14.5, +13.8, +12.2, +10.4
S48, Pm, 19.21: +15.0; +13.8, +14.4, +15.0, +15.4
S87, P21/m, 19.21: +16.5; +14.9, +15.0, +14.8, +14.5
S177, P-1, 19.42: +19.6; +15.8, +15.4, +13.6, +11.4
S217, P-1, 19.42: +21.0; +16.9, +16.1, +13.7, +10.8 (soft modes, so its free energy is rough)
S211, Ima2, 19.42: +20.9; +17.0, +16.3, +14.2, +11.6
S324, P1, 19.38: +24.7; +19.9, +18.2, +14.2, +9.8 (soft modes, so its free energy is rough)
S265, P1, 19.54: +22.4; +18.5, +18.3, +16.8, +14.7
S317, P1, 19.32: +24.3; +20.2, +18.4, +14.6, +10.3 (soft modes, so its free energy is rough)
S368, P1, 19.35: +26.6; +23.5, +22.5, +20.3, +17.8
S375, P21/c, 19.09: +26.9; +28.6, +29.6, +31.6, +34.0 (vibrations borrowed from the most alike state)
S432, R-3m, 18.79: +29.9; +32.3, +32.8, +34.3, +36.1 (vibrations borrowed from the most alike state)

Would Sr2HSN split into other compounds? At each temperature in K, its lowest polymorph, that polymorph's free energy in meV per atom above the products', so that it splits where this is positive, and the reaction:
0 (static): S1, +8.5; Sr2HSN → SrS + SrHN
100: S4, +8.2; Sr2HSN → SrS + SrHN
200: S4, +8.5; Sr2HSN → SrS + SrHN
300: S4, +9.0; Sr2HSN → SrS + SrHN
450: S4, +9.7; Sr2HSN → SrS + SrHN
600: S153, +10.2; Sr2HSN → SrS + SrHN
750: S153, +8.5; Sr2HSN → SrS + SrHN
900: S153, +6.7; Sr2HSN → SrS + SrHN

In this potential, at 100, 200, 300, 450, 600, 750 and 900 K Sr2HSN is unstable, and would split into SrHN and SrS. The products are the lowest mixture of the competing phases at each temperature, as ordered harmonic solids or ideal gases at 1 bar. There are no liquids, so a temperature at which a gas appears is rough. They form no solid solutions, which flatters a hot crystal. Nothing here says how fast it would split.

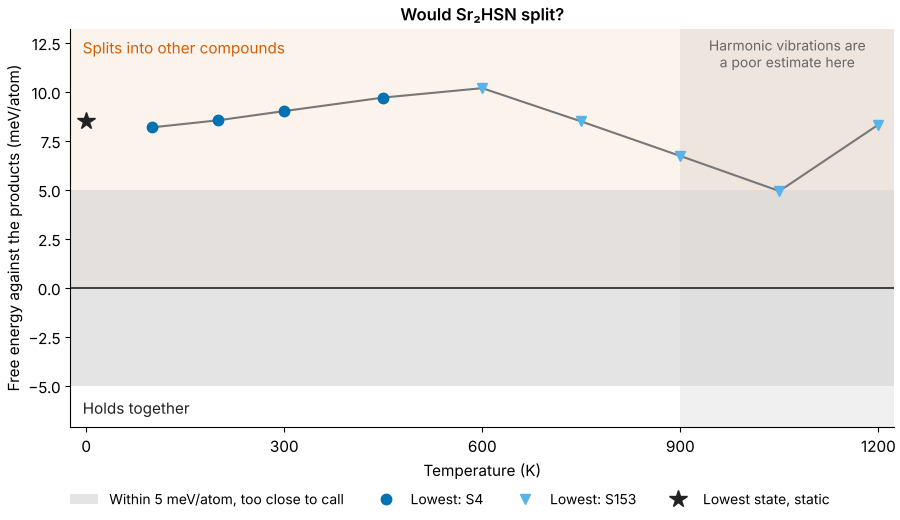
The free energy of the lowest polymorph against the lowest products at each temperature, in the learned potential with harmonic vibrations on both sides. It lies at +9.0 meV/atom at 300 K and +6.7 at 900 K. S153 owes much to soft modes, where the harmonic estimate is poor. The products are SrHN and SrS at 300 K, and the same at 900 K. By 1200 K they are Sr2HN, SrS, H2 gas and N2 gas. They form no solid solutions, and nothing is allowed to melt.
